# Fermi surface and conduction: NaCuAgAuO2, polymorph F1

The bands are VASP's, in r²SCAN, with a Hubbard U where the polymorph has one.

The nominal charges in NaCuAgAuO2 are Na +1, Cu +1, Ag +1, Au +1 and O -2.

## Fermi surface and conduction of NaCuAgAuO2 (F1)

The values are those of state F1-1, which stands for 85% of the polymorph at 300 K. The other orderings are left out.

The cell, in Å, is the one relaxed in r²SCAN+rVV10, with 24 atoms. Tensors are in its Cartesian frame.

```
    0.0000    -2.8132     0.0000
   -5.9946     0.0000     0.0023
    0.2098     0.0000   -18.7550
```

The density was found in r²SCAN+U, in VASP, with plane waves to 500 eV on an 11×6×2 mesh. 2 atoms start with a moment (parallel, which needn't be the lowest order), and on the density's mesh the cell ends with 1.51 μB. The moments are kept fully ordered at every temperature. U − J is 3.7 eV on Cu, as fixed by matching HSE06's moment in this compound. The levels were then calculated on a 24×12×4 mesh, at 338 distinct points, and BoltzTraP2's Fourier series carried them to a 175×81×25 one. All that took 10464 s on 16 CPUs (AMD EPYC). These are the levels of the 8 bands that come nearest to the Fermi level, in eV from VASP's value of it, at the 120 points where one is nearest.

| k | Band 151↑ | Band 152↑ | Band 153↑ | Band 154↑ | Band 155↑ | Band 151↓ | Band 152↓ | Band 153↓ |
| --- | --- | --- | --- | --- | --- | --- | --- | --- |
| (0.333, 0.5, 0.25) | −0.890 | −0.741 | −0.062 | 0.000 | 0.030 | −0.167 | −0.051 | 0.036 |
| (0.25, −0.417, 0.25) | −1.096 | −0.871 | −0.695 | −0.307 | −0.005 | −0.868 | −0.436 | 0.000 |
| (0.083, 0.25, 0.5) | −1.507 | −0.975 | −0.086 | 0.090 | 0.123 | −1.439 | −0.881 | 0.000 |
| (0.25, 0.417, 0.25) | −1.093 | −0.873 | −0.696 | −0.305 | −0.008 | −0.869 | −0.435 | −0.001 |
| (0.375, 0.167, 0) | −0.486 | −0.409 | 0.057 | 0.282 | 0.420 | 0.002 | 0.290 | 0.427 |
| (0.375, 0.167, 0.25) | −0.487 | −0.409 | 0.058 | 0.282 | 0.420 | 0.002 | 0.290 | 0.427 |
| (0.083, 0.25, 0.25) | −1.508 | −0.972 | −0.089 | 0.091 | 0.122 | −1.431 | −0.877 | −0.002 |
| (0.25, 0.417, 0.5) | −1.086 | −0.872 | −0.698 | −0.307 | −0.004 | −0.867 | −0.436 | 0.002 |
| (0.083, −0.25, 0.25) | −1.498 | −0.980 | −0.089 | 0.089 | 0.123 | −1.405 | −0.886 | −0.003 |
| (0.375, −0.167, 0.25) | −0.486 | −0.410 | 0.058 | 0.281 | 0.420 | 0.003 | 0.289 | 0.427 |
| (0.375, 0.167, 0.5) | −0.487 | −0.410 | 0.058 | 0.281 | 0.420 | 0.003 | 0.289 | 0.427 |
| (0.333, 0.5, 0.5) | −0.882 | −0.743 | −0.065 | 0.003 | 0.029 | −0.164 | −0.057 | 0.042 |
| (0.25, 0.417, 0) | −1.104 | −0.873 | −0.693 | −0.305 | −0.009 | −0.871 | −0.436 | −0.004 |
| (0.333, 0.5, 0) | −0.897 | −0.740 | −0.059 | −0.004 | 0.030 | −0.170 | −0.045 | 0.029 |
| (0.083, 0.25, 0) | −1.499 | −0.977 | −0.092 | 0.091 | 0.123 | −1.406 | −0.881 | −0.005 |
| (0.375, 0.417, 0.5) | −0.709 | −0.585 | 0.046 | 0.142 | 0.327 | −0.006 | 0.147 | 0.332 |
| (0.375, 0.417, 0.25) | −0.716 | −0.582 | 0.046 | 0.142 | 0.327 | −0.008 | 0.147 | 0.332 |
| (0.375, −0.417, 0.25) | −0.711 | −0.586 | 0.046 | 0.142 | 0.328 | −0.008 | 0.149 | 0.331 |
| (0.208, 0.25, 0) | −1.378 | −0.682 | −0.579 | −0.009 | 0.213 | −1.294 | −0.104 | 0.225 |
| (0.208, 0.25, 0.25) | −1.376 | −0.677 | −0.583 | −0.009 | 0.211 | −1.293 | −0.102 | 0.222 |
| (0.292, 0.417, 0.5) | −0.998 | −0.821 | −0.542 | −0.055 | −0.018 | −0.654 | −0.153 | −0.009 |
| (0.375, 0.417, 0) | −0.718 | −0.583 | 0.046 | 0.141 | 0.328 | −0.010 | 0.149 | 0.331 |
| (0.208, −0.25, 0.25) | −1.367 | −0.678 | −0.582 | −0.010 | 0.216 | −1.283 | −0.103 | 0.227 |
| (0.208, 0.25, 0.5) | −1.365 | −0.672 | −0.586 | −0.010 | 0.214 | −1.282 | −0.101 | 0.224 |
| (0.167, 0.167, 0) | −1.426 | −0.455 | −0.360 | 0.011 | 0.354 | −1.320 | −0.073 | 0.384 |
| (0.167, 0.167, 0.25) | −1.427 | −0.451 | −0.362 | 0.011 | 0.350 | −1.323 | −0.071 | 0.378 |
| (0.167, −0.167, 0.25) | −1.412 | −0.452 | −0.362 | 0.011 | 0.361 | −1.305 | −0.072 | 0.390 |
| (0.167, 0.167, 0.5) | −1.412 | −0.448 | −0.364 | 0.012 | 0.357 | −1.306 | −0.070 | 0.383 |
| (0.292, 0.417, 0.25) | −1.007 | −0.819 | −0.540 | −0.049 | −0.025 | −0.657 | −0.151 | −0.013 |
| (0.292, −0.417, 0.25) | −1.006 | −0.820 | −0.539 | −0.059 | −0.014 | −0.656 | −0.147 | −0.017 |
| (0.25, 0.5, 0.5) | −1.074 | −0.895 | −0.637 | −0.445 | −0.020 | −0.696 | −0.648 | −0.016 |
| (0.25, 0.5, 0.25) | −1.084 | −0.894 | −0.635 | −0.443 | −0.023 | −0.701 | −0.645 | −0.019 |
| (0.292, 0.333, 0.5) | −0.998 | −0.751 | −0.646 | 0.023 | 0.245 | −0.830 | 0.019 | 0.207 |
| (0.292, 0.417, 0) | −1.015 | −0.819 | −0.537 | −0.055 | −0.020 | −0.659 | −0.146 | −0.022 |
| (0, 0.333, 0) | −1.438 | −1.285 | 0.021 | 0.322 | 0.322 | −1.375 | −1.147 | 0.080 |
| (0.292, 0.333, 0) | −1.014 | −0.751 | −0.641 | 0.021 | 0.245 | −0.836 | 0.027 | 0.178 |
| (0.292, 0.333, 0.25) | −1.008 | −0.750 | −0.644 | 0.021 | 0.244 | −0.834 | 0.021 | 0.193 |
| (0, −0.333, 0.25) | −1.442 | −1.285 | 0.021 | 0.321 | 0.322 | −1.382 | −1.151 | 0.079 |
| (0.25, 0.5, 0) | −1.094 | −0.893 | −0.632 | −0.442 | −0.026 | −0.705 | −0.643 | −0.022 |
| (0, 0.333, 0.25) | −1.454 | −1.264 | 0.023 | 0.322 | 0.322 | −1.399 | −1.129 | 0.082 |
| (0.292, −0.333, 0.25) | −1.004 | −0.752 | −0.644 | 0.023 | 0.245 | −0.831 | 0.025 | 0.188 |
| (0.5, 0, 0) | −0.024 | −0.024 | 0.509 | 0.509 | 0.729 | 0.519 | 0.519 | 0.747 |
| (0.5, 0, 0.25) | −0.024 | −0.024 | 0.509 | 0.509 | 0.729 | 0.519 | 0.519 | 0.747 |
| (0.5, 0, 0.5) | −0.024 | −0.024 | 0.509 | 0.509 | 0.729 | 0.519 | 0.519 | 0.747 |
| (0, 0.333, 0.5) | −1.458 | −1.264 | 0.024 | 0.322 | 0.322 | −1.408 | −1.132 | 0.082 |
| (0.083, 0.333, 0) | −1.465 | −1.131 | 0.027 | 0.084 | 0.270 | −1.399 | −1.022 | 0.269 |
| (0.083, 0.333, 0.25) | −1.473 | −1.120 | 0.027 | 0.084 | 0.272 | −1.416 | −1.012 | 0.271 |
| (0.083, −0.333, 0.25) | −1.471 | −1.130 | 0.028 | 0.083 | 0.271 | −1.404 | −1.024 | 0.270 |
| (0.083, 0.333, 0.5) | −1.478 | −1.119 | 0.028 | 0.083 | 0.273 | −1.422 | −1.014 | 0.272 |
| (0.5, 0.083, 0) | 0.038 | 0.038 | 0.500 | 0.500 | 0.773 | 0.510 | 0.510 | 0.791 |
| (0.5, 0.083, 0.25) | 0.038 | 0.038 | 0.500 | 0.500 | 0.773 | 0.510 | 0.510 | 0.791 |
| (0.5, −0.083, 0.25) | 0.038 | 0.038 | 0.500 | 0.500 | 0.773 | 0.510 | 0.510 | 0.791 |
| (0.5, 0.083, 0.5) | 0.038 | 0.038 | 0.500 | 0.500 | 0.773 | 0.510 | 0.510 | 0.791 |
| (0.292, 0.5, 0.5) | −1.008 | −0.847 | −0.391 | −0.265 | −0.039 | −0.473 | −0.380 | −0.034 |
| (0.333, 0.417, 0) | −0.880 | −0.714 | −0.299 | 0.037 | 0.263 | −0.388 | 0.042 | 0.211 |
| (0.25, 0.333, 0.25) | −1.148 | −0.809 | −0.708 | −0.041 | 0.037 | −1.027 | −0.143 | 0.047 |
| (0.333, 0.417, 0.25) | −0.875 | −0.713 | −0.301 | 0.039 | 0.260 | −0.386 | 0.037 | 0.228 |
| (0.292, 0.5, 0.25) | −1.016 | −0.846 | −0.388 | −0.265 | −0.041 | −0.476 | −0.377 | −0.037 |
| (0.333, 0.417, 0.5) | −0.866 | −0.716 | −0.302 | 0.040 | 0.262 | −0.383 | 0.037 | 0.234 |
| (0.25, 0.333, 0) | −1.155 | −0.812 | −0.705 | −0.041 | 0.038 | −1.029 | −0.143 | 0.045 |
| (0.333, −0.417, 0.25) | −0.871 | −0.716 | −0.300 | 0.038 | 0.265 | −0.385 | 0.042 | 0.215 |
| (0.292, 0.083, 0.5) | −0.571 | −0.516 | −0.040 | 0.197 | 0.357 | −0.090 | 0.204 | 0.365 |
| (0.292, 0.083, 0) | −0.569 | −0.518 | −0.041 | 0.197 | 0.357 | −0.091 | 0.205 | 0.365 |
| (0.292, 0.5, 0) | −1.025 | −0.845 | −0.386 | −0.265 | −0.043 | −0.480 | −0.374 | −0.041 |
| (0.292, 0.083, 0.25) | −0.569 | −0.517 | −0.041 | 0.198 | 0.356 | −0.091 | 0.205 | 0.364 |
| (0.292, −0.083, 0.25) | −0.570 | −0.516 | −0.041 | 0.196 | 0.358 | −0.091 | 0.204 | 0.365 |
| (0.25, 0.333, 0.5) | −1.141 | −0.807 | −0.712 | −0.042 | 0.041 | −1.023 | −0.144 | 0.052 |
| (0.458, 0.5, 0) | 0.068 | 0.099 | 0.328 | 0.396 | 1.643 | 0.338 | 0.405 | 1.599 |
| (0.458, 0.5, 0.25) | 0.069 | 0.099 | 0.328 | 0.396 | 1.644 | 0.337 | 0.406 | 1.599 |
| (0.25, −0.333, 0.25) | −1.148 | −0.809 | −0.708 | −0.042 | 0.042 | −1.025 | −0.144 | 0.050 |
| (0.458, 0.5, 0.5) | 0.069 | 0.099 | 0.327 | 0.397 | 1.644 | 0.337 | 0.406 | 1.599 |
| (0.083, 0.417, 0) | −1.440 | −1.264 | 0.045 | 0.080 | 0.531 | −1.382 | −1.148 | 0.557 |
| (0.083, 0.417, 0.25) | −1.448 | −1.248 | 0.045 | 0.080 | 0.533 | −1.399 | −1.132 | 0.559 |
| (0.083, 0.417, 0.5) | −1.461 | −1.240 | 0.045 | 0.079 | 0.534 | −1.409 | −1.127 | 0.558 |
| (0.083, −0.417, 0.25) | −1.455 | −1.255 | 0.046 | 0.079 | 0.531 | −1.392 | −1.143 | 0.556 |
| (0.083, 0.5, 0) | −1.430 | −1.346 | 0.048 | 0.079 | 0.737 | −1.375 | −1.219 | 0.795 |
| (0.083, 0.5, 0.25) | −1.452 | −1.323 | 0.048 | 0.078 | 0.738 | −1.399 | −1.201 | 0.795 |
| (0.083, 0.5, 0.5) | −1.473 | −1.306 | 0.048 | 0.078 | 0.740 | −1.424 | −1.186 | 0.796 |
| (0.458, −0.167, 0.25) | −0.301 | 0.056 | 0.435 | 0.486 | 1.314 | 0.445 | 0.496 | 1.315 |
| (0.458, 0.167, 0.5) | −0.301 | 0.056 | 0.435 | 0.487 | 1.314 | 0.445 | 0.496 | 1.315 |
| (0.458, 0.167, 0.25) | −0.301 | 0.057 | 0.435 | 0.486 | 1.314 | 0.445 | 0.496 | 1.315 |
| (0.458, 0.167, 0) | −0.301 | 0.058 | 0.435 | 0.486 | 1.314 | 0.445 | 0.495 | 1.315 |
| (0.042, 0.333, 0) | −1.444 | −1.245 | 0.061 | 0.257 | 0.269 | −1.381 | −1.116 | 0.130 |
| (0.042, −0.333, 0.25) | −1.449 | −1.244 | 0.061 | 0.257 | 0.269 | −1.387 | −1.119 | 0.130 |
| (0.042, 0.333, 0.25) | −1.457 | −1.228 | 0.063 | 0.257 | 0.269 | −1.402 | −1.101 | 0.132 |
| (0.125, 0.167, 0) | −1.518 | −0.503 | −0.163 | −0.069 | 0.064 | −1.365 | −0.409 | 0.078 |
| (0.042, 0.333, 0.5) | −1.462 | −1.227 | 0.064 | 0.257 | 0.270 | −1.410 | −1.103 | 0.132 |
| (0.125, 0.167, 0.25) | −1.538 | −0.500 | −0.165 | −0.069 | 0.066 | −1.386 | −0.406 | 0.078 |
| (0.125, −0.167, 0.25) | −1.495 | −0.503 | −0.163 | −0.068 | 0.066 | −1.348 | −0.409 | 0.080 |
| (0, 0, 0) | −1.087 | −0.814 | −0.806 | 0.067 | 0.146 | −1.050 | −0.816 | −0.808 |
| (0, 0, 0.25) | −1.070 | −0.814 | −0.805 | 0.067 | 0.144 | −1.035 | −0.816 | −0.807 |
| (0, 0, 0.5) | −1.053 | −0.814 | −0.805 | 0.068 | 0.142 | −1.020 | −0.816 | −0.807 |
| (0.125, 0.167, 0.5) | −1.500 | −0.499 | −0.165 | −0.068 | 0.068 | −1.356 | −0.407 | 0.081 |
| (0.125, 0, 0) | −0.442 | −0.372 | −0.256 | −0.095 | −0.078 | −0.409 | −0.348 | −0.221 |
| (0.125, 0, 0.25) | −0.439 | −0.372 | −0.252 | −0.095 | −0.078 | −0.406 | −0.348 | −0.218 |
| (0.125, 0, 0.5) | −0.437 | −0.371 | −0.248 | −0.095 | −0.078 | −0.404 | −0.347 | −0.214 |
| (0.333, 0.333, 0) | −0.852 | −0.642 | −0.490 | 0.081 | 0.292 | −0.607 | 0.088 | 0.292 |
| (0.333, 0.333, 0.25) | −0.849 | −0.640 | −0.491 | 0.081 | 0.292 | −0.605 | 0.086 | 0.294 |
| (0.125, 0.083, 0) | −1.098 | −0.316 | −0.147 | −0.083 | 0.248 | −1.075 | −0.257 | 0.246 |
| (0.125, 0.083, 0.25) | −1.096 | −0.310 | −0.147 | −0.083 | 0.246 | −1.071 | −0.251 | 0.243 |
| (0.333, −0.333, 0.25) | −0.841 | −0.644 | −0.492 | 0.083 | 0.291 | −0.603 | 0.087 | 0.293 |
| (0.333, 0.333, 0.5) | −0.839 | −0.641 | −0.494 | 0.083 | 0.291 | −0.601 | 0.085 | 0.295 |
| (0.125, −0.083, 0.25) | −1.098 | −0.312 | −0.147 | −0.084 | 0.248 | −1.074 | −0.253 | 0.246 |
| (0.125, 0.083, 0.5) | −1.095 | −0.306 | −0.147 | −0.084 | 0.246 | −1.070 | −0.247 | 0.242 |
| (0.167, 0, 0) | −0.391 | −0.348 | −0.093 | −0.085 | 0.094 | −0.168 | −0.110 | 0.135 |
| (0.208, 0, 0) | −0.498 | −0.472 | 0.125 | 0.154 | 0.316 | 0.085 | 0.146 | 0.327 |
| (0.167, 0, 0.25) | −0.390 | −0.348 | −0.092 | −0.085 | 0.096 | −0.167 | −0.109 | 0.136 |
| (0.208, 0, 0.25) | −0.497 | −0.473 | 0.126 | 0.154 | 0.317 | 0.085 | 0.146 | 0.327 |
| (0.292, 0.25, 0.25) | −1.048 | −0.663 | −0.610 | 0.085 | 0.286 | −0.947 | 0.092 | 0.288 |
| (0.167, 0, 0.5) | −0.390 | −0.348 | −0.092 | −0.085 | 0.098 | −0.166 | −0.109 | 0.138 |
| (0.167, 0.083, 0) | −0.905 | −0.354 | −0.312 | 0.086 | 0.480 | −0.867 | 0.096 | 0.491 |
| (0.208, 0, 0.5) | −0.496 | −0.473 | 0.126 | 0.154 | 0.319 | 0.086 | 0.147 | 0.327 |
| (0.292, 0.25, 0) | −1.050 | −0.666 | −0.609 | 0.087 | 0.284 | −0.949 | 0.094 | 0.286 |
| (0.292, 0.25, 0.5) | −1.038 | −0.664 | −0.612 | 0.087 | 0.285 | −0.940 | 0.091 | 0.290 |
| (0.292, −0.25, 0.25) | −1.039 | −0.666 | −0.610 | 0.088 | 0.284 | −0.942 | 0.093 | 0.288 |
| (0.167, −0.083, 0.25) | −0.904 | −0.353 | −0.314 | 0.089 | 0.476 | −0.866 | 0.098 | 0.486 |
| (0.167, 0.083, 0.25) | −0.903 | −0.354 | −0.313 | 0.090 | 0.479 | −0.865 | 0.099 | 0.488 |
| (0.167, 0.083, 0.5) | −0.902 | −0.352 | −0.314 | 0.092 | 0.474 | −0.864 | 0.101 | 0.484 |
| (0.083, 0, 0) | −0.684 | −0.574 | −0.550 | 0.093 | 0.102 | −0.663 | −0.569 | −0.535 |
| (0.083, 0, 0.25) | −0.676 | −0.574 | −0.549 | 0.093 | 0.102 | −0.656 | −0.569 | −0.533 |

For the density VASP printed:

```
       N       E                     dE             d eps       ncg     rms          rms(c)
DAV:   1     0.982471461675E+04    0.98247E+04   -0.14198E+05 37246   0.293E+03
DAV:   2     0.188759286829E+04   -0.79371E+04   -0.76610E+04 38592   0.143E+03
DAV:   3    -0.875708292321E+02   -0.19752E+04   -0.18200E+04 55056   0.823E+02
DAV:   4    -0.492354173252E+03   -0.40478E+03   -0.36895E+03 68874   0.459E+02
DAV:   5    -0.542815838363E+03   -0.50462E+02   -0.46906E+02 69208   0.176E+02
DAV:   6    -0.549897378817E+03   -0.70815E+01   -0.67233E+01 69872   0.629E+01    0.489E+01
DAV:   7    -0.399459620904E+03    0.15044E+03   -0.11226E+02 61808   0.119E+02    0.341E+01
DAV:   8    -0.393865934478E+03    0.55937E+01   -0.48150E+01 64016   0.105E+02    0.171E+01
DAV:   9    -0.393969860336E+03   -0.10393E+00   -0.10641E+01 64736   0.656E+01    0.146E+01
DAV:  10    -0.394037204441E+03   -0.67344E-01   -0.28407E+00 61472   0.336E+01    0.972E+00
DAV:  11    -0.394497648655E+03   -0.46044E+00   -0.10464E+00 62776   0.186E+01    0.542E+00
DAV:  12    -0.394633095749E+03   -0.13545E+00   -0.87631E-01 65800   0.214E+01    0.235E+00
DAV:  13    -0.394681435472E+03   -0.48340E-01   -0.40911E-01 67504   0.726E+00    0.187E+00
DAV:  14    -0.394696627857E+03   -0.15192E-01   -0.53781E-02 66992   0.381E+00    0.109E+00
DAV:  15    -0.394697042766E+03   -0.41491E-03   -0.49911E-02 65872   0.466E+00    0.470E-01
DAV:  16    -0.394697096129E+03   -0.53364E-04   -0.11590E-02 62272   0.124E+00    0.228E-01
DAV:  17    -0.394697423890E+03   -0.32776E-03   -0.26696E-03 56144   0.622E-01    0.139E-01
DAV:  18    -0.394697130612E+03    0.29328E-03   -0.70948E-04 49536   0.351E-01    0.717E-02
DAV:  19    -0.394697214773E+03   -0.84160E-04   -0.18053E-04 29576   0.323E-01    0.303E-02
DAV:  20    -0.394697195571E+03    0.19202E-04   -0.56242E-05 22912   0.142E-01    0.223E-02
DAV:  21    -0.394697189299E+03    0.62716E-05   -0.51454E-05 22832   0.141E-01    0.129E-02
DAV:  22    -0.394697194509E+03   -0.52102E-05   -0.36650E-05 22408   0.972E-02    0.957E-03
DAV:  23    -0.394697195780E+03   -0.12706E-05   -0.32374E-05 22296   0.882E-02
   1 F= -.39469720E+03 E0= -.39468193E+03  d E =-.305239E-01  mag=     1.5115
```

### The Fermi surface

Counting the electrons on the fine mesh at 300 K puts the Fermi level +5 meV from VASP's. The sheets are:

| Band | Share of the zone filled | States per eV and cell | Speed (10⁶ m/s) | Width (eV) |
| --- | --- | --- | --- | --- |
| 151↑ | 0.952 | 0.145 | 1.0 | 1.95 |
| 152↑ | 0.904 | 0.191 | 0.82 | 1.82 |
| 153↑ | 0.634 | 0.559 | 0.67 | 1.84 |
| 154↑ | 0.262 | 1.05 | 0.35 | 1.55 |
| 155↑ | 0.039 | 0.539 | 0.33 | 1.72 |
| 149↓ | 0.956 | 0.108 | 1.3 | 2.24 |
| 150↓ | 0.906 | 0.186 | 0.89 | 2.06 |
| 151↓ | 0.713 | 0.229 | 1.0 | 2.47 |
| 152↓ | 0.477 | 0.454 | 0.49 | 2.32 |
| 153↓ | 0.156 | 0.626 | 0.46 | 2.41 |

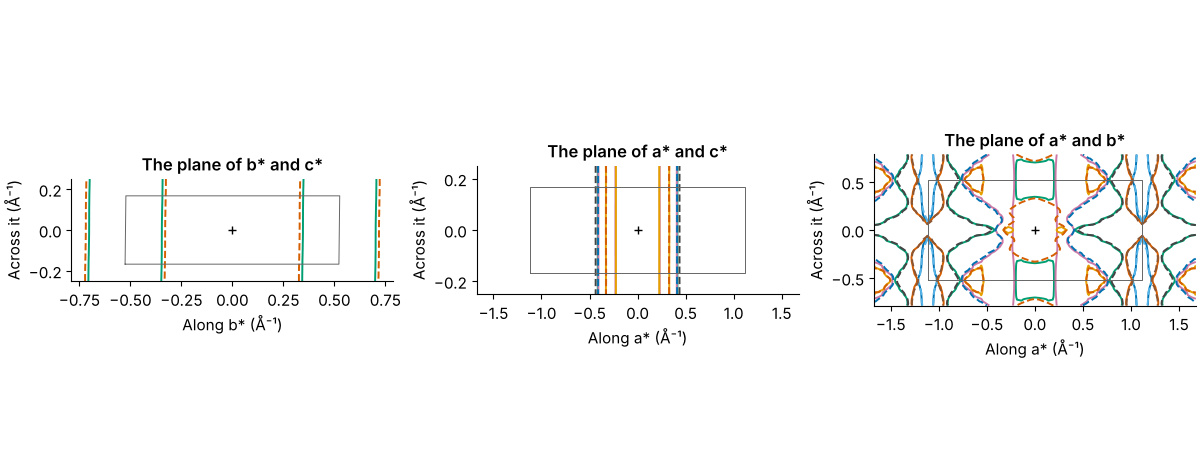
The Fermi surface of NaCuAgAuO2 (F1), cut by three planes through Γ, which the cross marks. The grey outline is one cell of the reciprocal lattice, whose a*, b* and c* lie along the Cartesian directions (0.00, −1.00, 0.00), (−1.00, 0.00, −0.01) and (0.00, 0.00, −1.00). A long, thin plane is stretched, so its two axes have different scales. Colours tell neighbouring bands apart, and repeat. Dashed lines are those of spin ↓, the minority.

### Conduction

With one time τ between collisions, σ/τ = e² ∑ vv (−∂f/∂E) over a unit volume. At 300 K, in 10¹⁹ S/(m s), it is:

```
   27.720     0.000    -0.011
    0.000    48.898     0.000
   -0.011     0.000     0.005
```

Each principal value gives a plasma energy ħ√(σ/τε₀). With one free path λ instead, σ/λ is the same sum with each term over its speed. In 10¹⁴ S/m² it is:

```
    3.846     0.000    -0.001
    0.000     6.299     0.000
   -0.001     0.000     0.002
```

10 bands cross the Fermi level, with 0.17 states per eV and atom and a root mean square speed of 0.61×10⁶ m/s. The unscreened plasma energies along the principal axes are 0.051, 3.7 and 4.9 eV. The product of the resistivity and the free path is 30×10⁻¹⁶ Ω m², the inverse of the mean σ/λ, which is for grains side by side.

| T (K) | Fermi level (meV) | States per eV and atom | σ/τ (S/(m s)) | σ/τ on the coarser mesh | S (μV/K) | S on the coarser mesh |
| --- | --- | --- | --- | --- | --- | --- |
| 300 | +5 | 0.171 | 2.55×10²⁰ | 1.78×10²⁰ | +2.0 | +4.8 |
| 600 | −4 | 0.172 | 2.55×10²⁰ | 1.80×10²⁰ | +4.3 | +7.3 |
| 900 | −18 | 0.178 | 2.55×10²⁰ | 1.82×10²⁰ | +4.5 | +8.6 |

### Limits

The crystal conducts over twenty times worse along (0.00, 0.00, 1.00) than across it, so band transport hardly applies that way. Two bands touch within 0.1 eV of the Fermi level. The Fourier series rounds that crossing, which tends to make the density of states too high and the speeds too low. Spin–orbit coupling, which is strong on Au, may split bands and reshape the sheets. The open shells' filling and moments are those in which this run settled, from one start. A lower state could change these values by far more than their error bars. A mesh twice as coarse, on the same density, changes the mean σ/τ by 30%, and a Fourier series smooths the places where bands cross. Spin–orbit coupling is left out. The time between collisions wasn't calculated, since that needs the coupling to phonons, so no resistivity is predicted. One time for all carriers often gives a metal's Seebeck coefficient the wrong sign.
